# Absorption with the atoms in motion: TlAgAs3AuO9, polymorph S32

The nominal charges in TlAgAs3AuO9 are Tl +1, Ag +1, As +5, Au +1 and O -2.

## Absorption with the atoms in motion, of TlAgAs3AuO9 in polymorph S32

Structure: S32 (C2/m), 30 atoms; these results are for that ordering alone

Displacing a supercell's atoms lets light drive transitions that the static crystal forbids, by momentum or by symmetry, and it shifts and smears the allowed ones. So the independent-particle spectrum of the main supercell of 150 atoms, from the calculation of the gap against temperature, is compared at rest and as displaced for 300 K. Each is VASP's, in r²SCAN+rVV10 at the held density, on a 3×3×2 mesh of 9 distinct wave vectors, with Gaussians of 0.1 eV. It is used up to 5.73 eV, within which the empty bands cover every transition. The density comes from one wave vector and the mesh need not have the crystal's symmetry, so directions that should be alike can differ a little.

### At rest

The least gap on the mesh is 1.7271 eV. VASP printed these diagonal components:

```
  frequency dependent IMAGINARY DIELECTRIC FUNCTION (independent particle, no local field effects) density-density
     E(ev)      X         Y         Z
    1.500000    0.000000    0.000000    0.000000
    1.600000    0.000000    0.000000    0.000000
    1.700000    0.000000    0.000000    0.000000
    1.800000    0.000000    0.000000    0.000000
    1.900000    0.000000    0.000000    0.000000
    2.000000    0.000000    0.000000    0.000000
    2.100000    0.000016    0.000000    0.000001
    2.200000    0.001640    0.000014    0.000083
    2.300000    0.026853    0.001175    0.003176
    2.400000    0.137205    0.025029    0.060247
    2.500000    0.364869    0.152759    0.332402
    2.600000    0.373083    0.321902    0.497215
    2.700000    0.274143    0.397574    0.500403
    2.800000    0.213301    0.581234    0.946319
    2.900000    0.355780    0.850093    1.755492
    3.000000    0.606676    1.773346    2.488340
    3.100000    1.138568    2.309509    2.886330
    3.200000    1.897927    2.204708    2.454835
    3.300000    3.010574    2.223265    1.967961
    3.400000    5.197464    2.829197    1.941042
    3.500000    7.100351    2.971935    1.557455
    3.600000    9.034255    4.048107    1.437726
    3.700000    9.391371    5.889413    1.500035
    3.800000    6.811961    5.149189    1.290746
    3.900000    5.787878    5.277949    1.134517
    4.000000    6.108226    5.941659    1.210396
    4.100000    6.156533    5.652851    1.382402
    4.200000    6.275729    5.880355    1.519043
    4.300000    5.528670    5.529821    1.559203
    4.400000    5.153889    5.464308    1.985892
    4.500000    4.384970    4.996649    2.167016
    4.600000    4.221249    4.564909    2.246430
    4.700000    4.246236    4.766649    2.425267
    4.800000    3.971659    4.802503    2.861431
    4.900000    4.362556    4.358968    3.521091
    5.000000    4.406189    4.042878    3.973269
    5.100000    4.468264    4.099329    3.954870
    5.200000    4.530890    4.231669    4.768638
    5.300000    4.656621    4.201855    5.824589
    5.400000    4.225378    4.286450    6.672883
    5.500000    3.525645    4.069813    6.388317
    5.600000    3.155667    3.741107    6.357293
    5.700000    2.985323    3.576387    6.227675
```

### At 300 K, pattern 1, forward

The least gap on the mesh is 1.5753 eV. VASP printed these diagonal components:

```
  frequency dependent IMAGINARY DIELECTRIC FUNCTION (independent particle, no local field effects) density-density
     E(ev)      X         Y         Z
    1.500000    0.000092    0.000047    0.000055
    1.600000    0.001727    0.000785    0.000811
    1.700000    0.007761    0.005443    0.002580
    1.800000    0.016982    0.020813    0.004316
    1.900000    0.026488    0.034427    0.011085
    2.000000    0.047561    0.044453    0.024546
    2.100000    0.097271    0.067927    0.045002
    2.200000    0.178478    0.111821    0.138396
    2.300000    0.320136    0.173815    0.290197
    2.400000    0.328357    0.301147    0.444229
    2.500000    0.335747    0.458977    0.751199
    2.600000    0.406854    0.543498    1.146404
    2.700000    0.556161    0.778399    1.829839
    2.800000    0.756390    1.320479    2.238392
    2.900000    1.135063    2.007285    2.368283
    3.000000    1.790652    2.139881    2.291478
    3.100000    2.460308    2.263239    2.098304
    3.200000    3.466229    2.856644    1.886233
    3.300000    4.543422    3.374395    1.768713
    3.400000    5.560495    3.726830    1.677954
    3.500000    6.935975    4.226373    1.529707
    3.600000    7.185583    4.611442    1.393245
    3.700000    7.009603    4.995702    1.357507
    3.800000    6.451473    5.338488    1.437930
    3.900000    6.080681    5.281634    1.548596
    4.000000    5.897670    5.244286    1.596859
    4.100000    5.496068    5.323061    1.643261
    4.200000    5.175856    5.168846    1.827138
    4.300000    4.850694    5.114327    2.024957
    4.400000    4.640104    4.991100    2.295856
    4.500000    4.626185    4.839384    2.601233
    4.600000    4.562541    4.736251    2.876807
    4.700000    4.371152    4.544474    3.270584
    4.800000    4.347679    4.435254    3.737080
    4.900000    4.462348    4.409183    4.175467
    5.000000    4.473839    4.351441    4.529718
    5.100000    4.337430    4.234400    4.962782
    5.200000    4.232373    4.130687    5.412896
    5.300000    4.268853    3.987896    5.699762
    5.400000    4.167980    3.937162    5.810701
    5.500000    3.812544    3.913803    5.814578
    5.600000    3.606077    3.785142    5.905281
    5.700000    3.533009    3.569112    5.776158
```

### At 300 K, pattern 1, reversed

The least gap on the mesh is 1.6169 eV. VASP printed these diagonal components:

```
  frequency dependent IMAGINARY DIELECTRIC FUNCTION (independent particle, no local field effects) density-density
     E(ev)      X         Y         Z
    1.500000    0.000104    0.000086    0.000019
    1.600000    0.002705    0.002022    0.000760
    1.700000    0.011765    0.008103    0.004548
    1.800000    0.014249    0.011701    0.007538
    1.900000    0.019743    0.028743    0.015763
    2.000000    0.034579    0.057143    0.030788
    2.100000    0.057526    0.078135    0.057978
    2.200000    0.129206    0.083174    0.114498
    2.300000    0.230766    0.148032    0.237668
    2.400000    0.351251    0.283947    0.464388
    2.500000    0.395580    0.445893    0.739078
    2.600000    0.346369    0.543846    1.015467
    2.700000    0.424011    0.697685    1.584181
    2.800000    0.683867    0.993262    2.263617
    2.900000    1.116423    1.550424    2.503698
    3.000000    1.832758    2.160226    2.422736
    3.100000    2.617078    2.489020    2.242483
    3.200000    3.448220    2.717723    1.972799
    3.300000    4.383264    3.092902    1.746828
    3.400000    6.106298    3.494447    1.712551
    3.500000    7.201456    3.861633    1.578565
    3.600000    7.250008    4.367753    1.489600
    3.700000    6.785786    4.640935    1.367120
    3.800000    6.620781    4.911089    1.416621
    3.900000    6.117634    5.375656    1.459388
    4.000000    5.810163    5.580070    1.606202
    4.100000    5.505102    5.693876    1.830163
    4.200000    5.120349    5.694286    2.021699
    4.300000    4.845333    5.220350    2.161438
    4.400000    4.618050    4.850423    2.298681
    4.500000    4.634800    4.832656    2.498935
    4.600000    4.769190    4.721125    2.711864
    4.700000    4.817147    4.580315    3.013337
    4.800000    4.565497    4.425526    3.345588
    4.900000    4.443306    4.341529    3.683998
    5.000000    4.455299    4.278512    4.235675
    5.100000    4.444951    4.174024    4.629766
    5.200000    4.407320    4.069858    5.009027
    5.300000    4.318880    4.083015    5.485725
    5.400000    4.073765    4.037295    5.716936
    5.500000    3.809249    3.961658    5.943796
    5.600000    3.555865    3.735065    6.010843
    5.700000    3.467858    3.560710    6.011594
```

### At 300 K, pattern 2, forward

The least gap on the mesh is 1.6125 eV. VASP printed these diagonal components:

```
  frequency dependent IMAGINARY DIELECTRIC FUNCTION (independent particle, no local field effects) density-density
     E(ev)      X         Y         Z
    1.500000    0.000116    0.000023    0.000033
    1.600000    0.001625    0.000423    0.000431
    1.700000    0.003957    0.003205    0.001576
    1.800000    0.008006    0.011251    0.006022
    1.900000    0.019573    0.019850    0.015133
    2.000000    0.042081    0.039644    0.034305
    2.100000    0.067264    0.070252    0.068678
    2.200000    0.135043    0.117028    0.166779
    2.300000    0.304298    0.211165    0.377545
    2.400000    0.443643    0.319818    0.611007
    2.500000    0.396847    0.422026    0.849369
    2.600000    0.378273    0.672752    1.151567
    2.700000    0.429795    1.062247    1.705718
    2.800000    0.656140    1.587107    2.277127
    2.900000    0.985950    1.816339    2.664183
    3.000000    1.471938    2.093639    2.333625
    3.100000    2.271790    2.519670    2.197344
    3.200000    3.486068    2.921708    1.932712
    3.300000    4.754178    3.136531    1.614148
    3.400000    5.917352    3.632893    1.509891
    3.500000    7.077188    4.659489    1.484882
    3.600000    7.268625    5.039051    1.422965
    3.700000    6.700362    4.967092    1.311344
    3.800000    6.301042    4.994937    1.367782
    3.900000    6.098096    5.254974    1.441975
    4.000000    5.873278    5.417472    1.529839
    4.100000    5.478013    5.321461    1.685829
    4.200000    5.160117    5.351171    1.985054
    4.300000    4.838160    5.094725    2.334699
    4.400000    4.774394    4.845695    2.643525
    4.500000    4.820461    4.828552    2.859038
    4.600000    4.725842    4.774821    3.160156
    4.700000    4.841875    4.702970    3.531435
    4.800000    4.757395    4.571675    3.835017
    4.900000    4.617388    4.676961    4.195924
    5.000000    4.640019    4.435783    4.559524
    5.100000    4.602810    4.280397    4.749399
    5.200000    4.630255    4.227275    5.022273
    5.300000    4.541345    4.109667    5.379530
    5.400000    4.103946    4.012259    5.684915
    5.500000    3.945336    3.892346    5.895045
    5.600000    3.738754    3.688639    5.928140
    5.700000    3.615489    3.533768    5.835744
```

### At 300 K, pattern 2, reversed

The least gap on the mesh is 1.6106 eV. VASP printed these diagonal components:

```
  frequency dependent IMAGINARY DIELECTRIC FUNCTION (independent particle, no local field effects) density-density
     E(ev)      X         Y         Z
    1.500000    0.000042    0.000004    0.000019
    1.600000    0.000577    0.000165    0.000423
    1.700000    0.001755    0.001859    0.001963
    1.800000    0.003979    0.006189    0.004941
    1.900000    0.011894    0.016105    0.014382
    2.000000    0.022611    0.029028    0.031631
    2.100000    0.033409    0.040814    0.066111
    2.200000    0.080539    0.075816    0.161248
    2.300000    0.165343    0.141526    0.322739
    2.400000    0.272355    0.239831    0.507862
    2.500000    0.311182    0.382538    0.686231
    2.600000    0.347237    0.545738    0.898055
    2.700000    0.327930    0.740542    1.333795
    2.800000    0.398042    1.054404    1.862586
    2.900000    0.767919    1.698444    2.323682
    3.000000    1.318281    2.159844    2.271193
    3.100000    1.896159    2.296163    2.029124
    3.200000    2.880130    2.722432    1.926355
    3.300000    4.034747    3.207173    1.843980
    3.400000    5.252376    3.511076    1.788268
    3.500000    6.692449    3.867278    1.684562
    3.600000    7.449469    4.277365    1.586770
    3.700000    7.566857    4.308583    1.491908
    3.800000    6.857080    4.141404    1.445411
    3.900000    6.185997    4.601425    1.514722
    4.000000    5.775971    5.224822    1.629144
    4.100000    5.872327    5.512381    1.716661
    4.200000    5.781676    5.714215    1.945121
    4.300000    5.315491    5.515936    2.147929
    4.400000    4.858238    4.824345    2.334542
    4.500000    4.901142    4.701533    2.598338
    4.600000    4.907921    4.756901    2.852881
    4.700000    4.801758    4.648026    3.149383
    4.800000    4.709331    4.591954    3.620155
    4.900000    4.467710    4.398426    4.083509
    5.000000    4.171356    4.066618    4.380681
    5.100000    4.023137    3.963775    4.883824
    5.200000    4.059196    4.010639    5.232874
    5.300000    4.084039    4.011134    5.450241
    5.400000    3.774025    3.918172    5.593806
    5.500000    3.554411    3.858807    5.640575
    5.600000    3.411387    3.770921    5.749637
    5.700000    3.424841    3.593749    5.912185
```

### The onset and the weight

VASP's data file has the same curves more finely. Averaged over the three directions, over steps of 0.02 eV, and over each pair of arrangements, they are:

```
E (eV), at rest, pattern 1, pattern 2
1.50 0.0000 0.0001 0.0000
1.52 0.0000 0.0001 0.0001
1.54 0.0000 0.0003 0.0001
1.56 0.0000 0.0005 0.0003
1.58 0.0000 0.0009 0.0004
1.60 0.0000 0.0015 0.0006
1.62 0.0000 0.0022 0.0009
1.64 0.0000 0.0032 0.0012
1.66 0.0000 0.0043 0.0015
1.68 0.0000 0.0055 0.0019
1.70 0.0000 0.0067 0.0024
1.72 0.0000 0.0079 0.0030
1.74 0.0000 0.0090 0.0037
1.76 0.0000 0.0101 0.0045
1.78 0.0000 0.0113 0.0055
1.80 0.0000 0.0126 0.0067
1.82 0.0000 0.0141 0.0081
1.84 0.0000 0.0158 0.0097
1.86 0.0000 0.0178 0.0116
1.88 0.0000 0.0201 0.0137
1.90 0.0000 0.0227 0.0162
1.92 0.0000 0.0256 0.0190
1.94 0.0000 0.0288 0.0223
1.96 0.0000 0.0323 0.0258
1.98 0.0000 0.0359 0.0295
2.00 0.0000 0.0399 0.0332
2.02 0.0000 0.0442 0.0370
2.04 0.0000 0.0490 0.0411
2.06 0.0000 0.0543 0.0457
2.08 0.0000 0.0604 0.0511
2.10 0.0000 0.0674 0.0579
2.12 0.0000 0.0755 0.0663
2.14 0.0000 0.0850 0.0769
2.16 0.0001 0.0964 0.0897
2.18 0.0003 0.1100 0.1050
2.20 0.0006 0.1261 0.1229
2.22 0.0012 0.1446 0.1436
2.24 0.0023 0.1652 0.1672
2.26 0.0040 0.1873 0.1936
2.28 0.0066 0.2102 0.2228
2.30 0.0105 0.2334 0.2538
2.32 0.0161 0.2568 0.2858
2.34 0.0242 0.2807 0.3173
2.36 0.0357 0.3058 0.3472
2.38 0.0520 0.3329 0.3744
2.40 0.0746 0.3624 0.3989
2.42 0.1047 0.3941 0.4212
2.44 0.1425 0.4272 0.4422
2.46 0.1869 0.4602 0.4632
2.48 0.2351 0.4917 0.4849
2.50 0.2831 0.5209 0.5081
2.52 0.3262 0.5479 0.5332
2.54 0.3607 0.5738 0.5607
2.56 0.3839 0.6007 0.5914
2.58 0.3955 0.6311 0.6262
2.60 0.3970 0.6676 0.6659
2.62 0.3919 0.7120 0.7110
2.64 0.3847 0.7656 0.7610
2.66 0.3797 0.8287 0.8152
2.68 0.3810 0.9003 0.8728
2.70 0.3914 0.9786 0.9335
2.72 0.4121 1.0605 0.9979
2.74 0.4428 1.1427 1.0669
2.76 0.4822 1.2230 1.1413
2.78 0.5285 1.3004 1.2213
2.80 0.5807 1.3760 1.3061
2.82 0.6395 1.4521 1.3934
2.84 0.7072 1.5308 1.4803
2.86 0.7868 1.6128 1.5636
2.88 0.8803 1.6967 1.6404
2.90 0.9879 1.7799 1.7089
2.92 1.1075 1.8592 1.7685
2.94 1.2354 1.9319 1.8199
2.96 1.3667 1.9969 1.8643
2.98 1.4970 2.0545 1.9039
3.00 1.6223 2.1061 1.9415
3.02 1.7398 2.1540 1.9803
3.04 1.8479 2.2011 2.0237
3.06 1.9462 2.2501 2.0742
3.08 2.0343 2.3033 2.1336
3.10 2.1105 2.3621 2.2023
3.12 2.1710 2.4268 2.2797
3.14 2.2104 2.4966 2.3645
3.16 2.2244 2.5704 2.4550
3.18 2.2135 2.6467 2.5491
3.20 2.1857 2.7247 2.6449
3.22 2.1573 2.8040 2.7404
3.24 2.1488 2.8850 2.8341
3.26 2.1801 2.9689 2.9249
3.28 2.2645 3.0574 3.0127
3.30 2.4034 3.1520 3.0985
3.32 2.5859 3.2539 3.1846
3.34 2.7910 3.3628 3.2746
3.36 2.9940 3.4773 3.3724
3.38 3.1739 3.5949 3.4813
3.40 3.3206 3.7130 3.6027
3.42 3.4368 3.8290 3.7346
3.44 3.5356 3.9405 3.8719
3.46 3.6340 4.0450 4.0073
3.48 3.7458 4.1397 4.1331
3.50 3.8780 4.2213 4.2431
3.52 4.0316 4.2869 4.3338
3.54 4.2055 4.3347 4.4045
3.56 4.3989 4.3648 4.4559
3.58 4.6117 4.3794 4.4895
3.60 4.8404 4.3825 4.5064
3.62 5.0744 4.3786 4.5078
3.64 5.2934 4.3720 4.4948
3.66 5.4701 4.3657 4.4694
3.68 5.5757 4.3614 4.4338
3.70 5.5869 4.3596 4.3908
3.72 5.4929 4.3598 4.3436
3.74 5.2992 4.3612 4.2959
3.76 5.0293 4.3629 4.2514
3.78 4.7211 4.3638 4.2137
3.80 4.4207 4.3625 4.1853
3.82 4.1727 4.3582 4.1673
3.84 4.0102 4.3500 4.1596
3.86 3.9471 4.3383 4.1609
3.88 3.9753 4.3245 4.1695
3.90 4.0685 4.3108 4.1830
3.92 4.1902 4.2993 4.1991
3.94 4.3043 4.2918 4.2150
3.96 4.3849 4.2885 4.2282
3.98 4.4213 4.2883 4.2370
4.00 4.4186 4.2891 4.2416
4.02 4.3929 4.2885 4.2432
4.04 4.3645 4.2845 4.2445
4.06 4.3509 4.2762 4.2476
4.08 4.3620 4.2638 4.2543
4.10 4.3984 4.2485 4.2646
4.12 4.4520 4.2322 4.2777
4.14 4.5091 4.2161 4.2921
4.16 4.5536 4.2006 4.3058
4.18 4.5720 4.1850 4.3168
4.20 4.5562 4.1678 4.3224
4.22 4.5064 4.1476 4.3201
4.24 4.4313 4.1235 4.3076
4.26 4.3458 4.0959 4.2838
4.28 4.2665 4.0661 4.2495
4.30 4.2077 4.0363 4.2076
4.32 4.1767 4.0085 4.1629
4.34 4.1721 3.9847 4.1204
4.36 4.1845 3.9663 4.0851
4.38 4.1990 3.9543 4.0603
4.40 4.1997 3.9495 4.0475
4.42 4.1745 3.9518 4.0467
4.44 4.1191 3.9603 4.0562
4.46 4.0382 3.9736 4.0735
4.48 3.9436 3.9894 4.0952
4.50 3.8505 4.0054 4.1181
4.52 3.7721 4.0200 4.1393
4.54 3.7163 4.0325 4.1574
4.56 3.6843 4.0434 4.1721
4.58 3.6733 4.0533 4.1845
4.60 3.6782 4.0630 4.1965
4.62 3.6951 4.0724 4.2098
4.64 3.7205 4.0813 4.2253
4.66 3.7512 4.0888 4.2428
4.68 3.7832 4.0947 4.2612
4.70 3.8123 4.0995 4.2791
4.72 3.8345 4.1041 4.2954
4.74 3.8487 4.1098 4.3095
4.76 3.8572 4.1178 4.3222
4.78 3.8652 4.1288 4.3345
4.80 3.8793 4.1430 4.3477
4.82 3.9042 4.1602 4.3621
4.84 3.9412 4.1801 4.3772
4.86 3.9870 4.2023 4.3910
4.88 4.0357 4.2267 4.4013
4.90 4.0803 4.2527 4.4063
4.92 4.1154 4.2801 4.4053
4.94 4.1381 4.3082 4.3993
4.96 4.1483 4.3360 4.3906
4.98 4.1480 4.3627 4.3819
5.00 4.1407 4.3872 4.3760
5.02 4.1312 4.4086 4.3747
5.04 4.1250 4.4265 4.3786
5.06 4.1276 4.4411 4.3876
5.08 4.1435 4.4531 4.4008
5.10 4.1752 4.4639 4.4174
5.12 4.2228 4.4751 4.4366
5.14 4.2841 4.4882 4.4580
5.16 4.3553 4.5041 4.4812
5.18 4.4319 4.5228 4.5056
5.20 4.5103 4.5438 4.5304
5.22 4.5884 4.5659 4.5538
5.24 4.6655 4.5879 4.5741
5.26 4.7423 4.6085 4.5890
5.28 4.8189 4.6264 4.5964
5.30 4.8941 4.6404 4.5955
5.32 4.9641 4.6491 4.5864
5.34 5.0228 4.6516 4.5710
5.36 5.0628 4.6477 4.5519
5.38 5.0767 4.6379 4.5324
5.40 5.0596 4.6238 4.5147
5.42 5.0110 4.6073 4.5005
5.44 4.9362 4.5903 4.4897
5.46 4.8449 4.5738 4.4812
5.48 4.7498 4.5581 4.4734
5.50 4.6622 4.5425 4.4642
5.52 4.5895 4.5258 4.4525
5.54 4.5332 4.5068 4.4377
5.56 4.4898 4.4849 4.4200
5.58 4.4533 4.4600 4.4007
5.60 4.4179 4.4330 4.3813
5.62 4.3808 4.4054 4.3634
5.64 4.3428 4.3789 4.3479
5.66 4.3077 4.3552 4.3355
5.68 4.2802 4.3355 4.3262
5.70 4.2639 4.3200 4.3194
```

Each is summed from zero, a row standing for 0.01 eV on either side, and the table gives the photon energy by which the area reaches each value. Areas are used since the mesh leaves spikes in the curve itself.

| Area under ε₂ from zero (eV) | Reached at rest by (eV) | At 300 K, pattern 1 (eV) | At 300 K, pattern 2 (eV) | Shift (meV) |
| --- | --- | --- | --- | --- |
| 0.01 | 2.453 | 2.078 | 2.124 | −352 ± 23 |
| 0.03 | 2.530 | 2.260 | 2.277 | −261 ± 9 |
| 0.1 | 2.711 | 2.476 | 2.472 | −237 ± 2 |
| 0.3 | 2.968 | 2.745 | 2.749 | −221 ± 2 |
| 1 | 3.309 | 3.123 | 3.142 | −177 ± 9 |
| 3 | 3.778 | 3.676 | 3.689 | −95 ± 6 |

The area in each window, in eV, shows how the motion changes the absorption there.

| Window (eV) | At rest | At 300 K |
| --- | --- | --- |
| 1.5 to 2.0 | 0.0000 | 0.0051 ± 0.0010 |
| 2.0 to 2.5 | 0.0208 | 0.1078 ± 0.0018 |
| 2.5 to 3.0 | 0.3280 | 0.5971 ± 0.0136 |
| 3.0 to 3.5 | 1.2761 | 1.4860 ± 0.0245 |
| 3.5 to 4.0 | 2.3135 | 2.1624 ± 0.0076 |
| 4.0 to 4.5 | 2.1522 | 2.0778 ± 0.0235 |
| 4.5 to 5.0 | 1.9413 | 2.1120 ± 0.0368 |
| 5.0 to 5.5 | 2.3069 | 2.2616 ± 0.0136 |

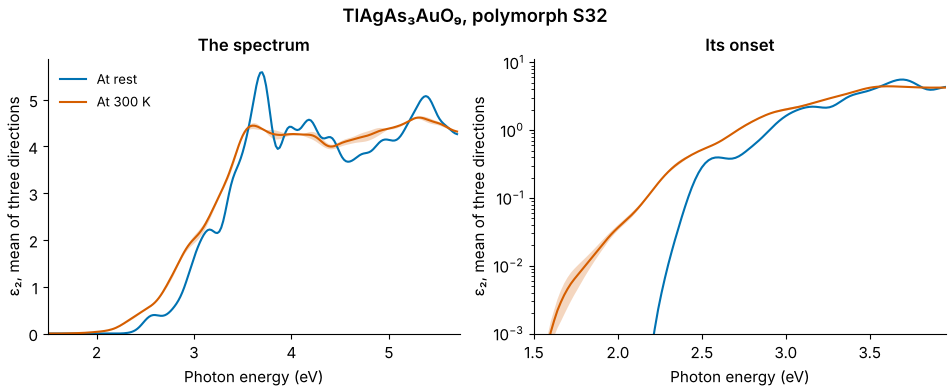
The imaginary part of the permittivity in a supercell of 150 atoms, at rest and displaced as at 300 K, on a linear and a logarithmic scale. The shading spans the two pairs of arrangements. Both curves have the same Gaussian smearing of 0.1 eV.

### Limits

The mesh's least gap at rest is 1.73 eV, against 1.62 eV at the wave vectors where the gap's shift is followed. A mesh this coarse can leave false peaks in either curve, and no finer one was tried.

The smallest areas can follow the smearing's tail and each arrangement's outermost levels, whose least gaps on the mesh are 1.58, 1.62, 1.61 and 1.61 eV. Those depend on the supercell's size, so these shifts aren't the gap's.

Electrons and holes don't interact, the gap is that of r²SCAN+rVV10, and spin–orbit coupling, thermal expansion and polar waves longer than the supercell are left out.

The bars are half the difference between two pairs of arrangements, and at least one in the last digit. They cover sampling alone, and two pairs can agree by chance.

The displacements are those of PET-MAD's harmonic phonons, and DFT's restoring work on them is 1.00 times the harmonic one.

### Wall time and hardware

VASP, r²SCAN+rVV10, self-consistent density and optical spectrum of a supercell of 150 atoms: a median of 118 min of wall time each (96 to 174 over 5 runs, to the nearest minute), on 60 virtual x86-64 CPUs of shared hosts, with one rank on each or on every other one
